# The orderings of Cs3K4Hg9Au2Cl27 on framework F1

The nominal charges in Cs3K4Hg9Au2Cl27 are Cs +1, K +1, Hg +2, Au +1 and Cl -1. This lists ways in which its elements can be arranged on one framework, each relaxed, atoms and cell together. These energies come from a learned interatomic potential, not from DFT, and are for static structures at zero pressure.

Framework F1 was taken from state S1. In its cell of 45 atoms, K, Cs and Au share sites, which gives 1260 arrangements. With the shared sites taken as alike it has space group P1, and 1 symmetry operations map the cell on itself. Symmetry leaves 1260 distinct ones, and all were relaxed. In 1185 the atoms left the framework as they relaxed. Most random orderings don't keep this framework.

The mean cell, in Å and degrees: a 9.178, b 9.383, c 15.563, α 101.6, β 97.8, γ 91.8
Its other atoms, in fractional coordinates:
Hg 0.644 0.418 0.783
Hg 0.231 0.991 0.201
Hg 0.408 0.744 0.023
Hg 0.311 0.391 0.101
Hg 0.877 0.061 0.561
Hg 0.094 0.718 0.337
Hg 0.951 0.438 0.481
Hg 0.485 0.124 0.916
Hg 0.776 0.698 0.642
Cl 0.922 0.738 0.498
Cl 0.359 0.064 0.059
Cl 0.215 0.385 0.307
Cl 0.739 0.368 0.377
Cl 0.992 0.965 0.124
Cl 0.816 0.119 0.770
Cl 0.456 0.045 0.294
Cl 0.834 0.559 0.874
Cl 0.288 0.842 0.434
Cl 0.447 0.278 0.699
Cl 0.894 0.595 0.245
Cl 0.809 0.391 0.623
Cl 0.541 0.653 0.561
Cl 0.629 0.002 0.531
Cl 0.080 0.340 0.016
Cl 0.126 0.116 0.595
Cl 0.548 0.410 0.180
Cl 0.997 0.763 0.738
Cl 0.274 0.692 0.180
Cl 0.502 0.750 0.798
Cl 0.461 0.423 0.943
Cl 0.180 0.710 0.938
Cl 0.263 0.063 0.819
Cl 0.922 0.018 0.358
Cl 0.725 0.144 0.997
Cl 0.182 0.487 0.569
Cl 0.643 0.783 0.102
The shared sites:
1 0.705 0.116 0.194
2 0.781 0.486 0.051
3 0.021 0.998 0.930
4 0.264 0.823 0.636
5 0.129 0.398 0.781
6 0.596 0.720 0.344
7 0.450 0.291 0.483
8 0.657 0.934 0.781
9 0.070 0.203 0.335

Each line gives the elements on the shared sites in that order, the space group before relaxing if it isn't P1, the number of arrangements that symmetry makes the same as this one, the relaxed volume in Å³/atom, and the energy in meV per atom above the lowest state of Cs3K4Hg9Au2Cl27 that the search found. These are the 100 lowest of the 1260, in no order.

Cs K K K Cs K Au Au Cs, ×1, 29.59, +22.5, left the framework
Cs K Cs K K K Cs Au Au, ×1, 29.33, +6.8
Au K K Cs K Cs Cs Au K, ×1, 29.28, +23.1, left the framework
K K K K Cs Au Cs Cs Au, ×1, 29.56, +20.9, left the framework
K Cs K Cs K Cs K Au Au, ×1, 29.04, +6.6
K Cs Cs Cs K K K Au Au, ×1, 29.40, +11.8
K Cs Au Cs K K Cs K Au, ×1, 29.84, +21.9, left the framework
Cs Cs K Au K K Cs K Au, ×1, 29.85, +23.6, left the framework
K Cs K Au K K Cs Cs Au, ×1, 29.58, +20.6, left the framework
K Cs Cs Au K Cs K K Au, ×1, 29.57, +19.9, left the framework
Au K Cs Cs K K Cs Au K, ×1, 29.76, +22.7, left the framework
Cs K K K K Cs Cs Au Au, ×1, 29.27, +6.1
Cs K K K Cs Cs K Au Au, ×1, 28.99, +1.6
Cs Cs K K Au K Cs K Au, ×1, 29.57, +22.7, left the framework
K Cs K Au Cs K K Cs Au, ×1, 29.55, +18.9, left the framework
K K Cs K Cs K Cs Au Au, ×1, 29.15, +4.8
K Cs K Cs K Au Cs K Au, ×1, 28.96, +22.9, left the framework
Cs Cs K K K Au Cs Au K, ×1, 30.11, +21.4, left the framework
K K K K Cs Cs Cs Au Au, ×1, 28.85, 0.0
Au Cs K K Cs Cs K Au K, ×1, 28.95, +24.2, left the framework
Cs K Cs K Cs K K Au Au, ×1, 29.10, +3.0
K Cs K Au Cs K Cs K Au, ×1, 29.66, +22.9, left the framework
Cs K Au K Cs K Cs K Au, ×1, 28.99, +20.1, left the framework
K Cs K K Cs K Cs Au Au, ×1, 29.02, +6.8
Cs K Cs Au Cs K K K Au, ×1, 29.54, +20.0, left the framework
K K K Cs Cs K Cs Au Au, ×1, 29.11, +3.8
K K K Au Cs Cs Cs K Au, ×1, 29.53, +20.8, left the framework
K K Cs Au Cs K K Cs Au, ×1, 29.64, +20.9, left the framework
Cs K K K Au Cs K Cs Au, ×1, 29.39, +22.5, left the framework
Cs K K Cs Cs K K Au Au, ×1, 29.32, +5.4
Au K Cs K Cs Cs K Au K, ×1, 28.77, +22.2, left the framework
K K Cs Au Cs K Cs K Au, ×1, 29.64, +19.4, left the framework
Cs Cs K K Cs K K Au Au, ×1, 29.07, +7.3
Cs K K K Au Cs Cs K Au, ×1, 29.44, +20.2, left the framework
K K Au Cs Cs Cs K K Au, ×1, 29.33, +20.3, left the framework
Cs K K Au K Cs Cs K Au, ×1, 29.93, +22.7, left the framework
K Cs Cs K K Cs K Au Au, ×1, 29.11, +7.2
K K Cs Cs K Cs K Au Au, ×1, 29.15, +4.6
Cs K Cs Au K K K Cs Au, ×1, 29.84, +22.6, left the framework
Cs Cs K K K K Cs Au Au, ×1, 29.53, +11.8
Cs K K Cs K K Cs Au Au, ×1, 29.59, +8.6
K K K Au K Cs Cs Cs Au, ×1, 29.65, +18.1, left the framework
K K Cs K Cs Au Cs Au K, ×1, 29.68, +22.7, left the framework
K K Cs Au K K Cs Cs Au, ×1, 29.63, +20.1, left the framework
K Cs K K Cs Au K Au Cs, ×1, 29.17, +21.2, left the framework
Cs K K Au K Cs K Cs Au, ×1, 29.28, +16.7, left the framework
Cs K Cs K Cs Au K Au K, ×1, 29.60, +23.4, left the framework
K Cs K Cs K Au K Au Cs, ×1, 29.39, +22.7, left the framework
Cs K Au K Cs Cs K K Au, ×1, 28.82, +20.5, left the framework
Au K K Cs Cs K Cs Au K, ×1, 29.56, +23.8, left the framework
K Cs K Au Cs Cs K K Au, ×1, 29.49, +18.7, left the framework
K K Cs Cs K Cs Au Au K, ×1, 29.54, +23.6, left the framework
K Cs K Cs Cs K K Au Au, ×1, 29.12, +6.2
K K Au K Cs Cs Cs K Au, ×1, 29.14, +21.4, left the framework
K K Cs K Cs Cs K Au Au, ×1, 28.92, +1.0
K Cs Cs Au Cs K K K Au, ×1, 29.66, +21.1, left the framework
K K Cs Cs K Au Cs Au K, ×1, 29.83, +23.0, left the framework
Cs Cs K K Au Cs K K Au, ×1, 29.22, +19.8, left the framework
Cs K K K Cs K Cs Au Au, ×1, 29.27, +4.8
Cs Cs K Cs K K K Au Au, ×1, 29.50, +11.3
K Cs Cs K Cs Au K Au K, ×1, 29.24, +23.7, left the framework
K Cs K Au K Cs K Cs Au, ×1, 29.19, +16.0, left the framework
Cs Cs K Au K Cs K K Au, ×1, 29.61, +22.2, left the framework
K K Cs K K Cs Cs Au Au, ×1, 29.15, +4.9
K K Cs K Cs K Au Au Cs, ×1, 29.92, +19.4, left the framework
K Cs K Cs K K Cs Au Au, ×1, 29.38, +10.7
Cs K Cs K K Cs K Au Au, ×1, 29.07, +5.8
Cs K Au K K Cs Cs K Au, ×1, 28.99, +23.5, left the framework
K Cs K Au K Cs Cs K Au, ×1, 29.64, +19.9, left the framework
K Cs Cs Au K K K Cs Au, ×1, 29.60, +18.8, left the framework
Cs K K Cs Cs K Au Au K, ×1, 29.98, +23.6, left the framework
K K K K Cs Au Cs Au Cs, ×1, 29.28, +23.4, left the framework
K K K Au Cs Cs Au Cs K, ×1, 29.93, +23.5, left the framework
Cs K K Au K K Cs Cs Au, ×1, 29.80, +21.1, left the framework
K K K Cs K Cs Cs Au Au, ×1, 29.04, +3.9
K Cs K K K Cs Cs Au Au, ×1, 29.14, +6.3
Cs K Cs Au K Cs K K Au, ×1, 29.79, +22.0, left the framework
K Au Cs Cs K Cs K Au K, ×1, 29.32, +22.1, left the framework
K K Cs Au K Cs K Cs Au, ×1, 29.32, +17.6, left the framework
Cs K Au Cs K K Cs K Au, ×1, 29.67, +22.2, left the framework
Cs K Cs Cs K K K Au Au, ×1, 29.31, +5.8
K Cs K Au Cs K Au Cs K, ×1, 29.16, +22.2, left the framework
Cs Cs Cs K K K K Au Au, ×1, 29.50, +12.9
K K Cs Au K Cs Cs K Au, ×1, 29.93, +22.5, left the framework
Cs Cs K K K Cs K Au Au, ×1, 29.10, +7.8
Cs K K Cs K Cs K Au Au, ×1, 29.18, +5.5
K Cs Cs K K K Cs Au Au, ×1, 29.36, +9.0
K Cs K K Cs K Au Au Cs, ×1, 29.55, +21.3, left the framework
K K K Cs Cs K Au Au Cs, ×1, 29.20, +8.5, left the framework
K K Cs Cs K K Cs Au Au, ×1, 29.51, +7.1
K K Cs Cs Cs K K Au Au, ×1, 29.25, +5.1
K K Au Cs Cs K Cs K Au, ×1, 29.20, +23.6, left the framework
K Cs Cs K Cs K K Au Au, ×1, 29.08, +7.8
K K K Au Cs K Cs Cs Au, ×1, 29.75, +22.7, left the framework
K K Cs Au Cs Cs K K Au, ×1, 29.55, +18.5, left the framework
Cs K Au Cs Cs K K K Au, ×1, 29.23, +21.5, left the framework
Au K K K Cs Cs Cs Au K, ×1, 29.44, +23.7, left the framework
K Cs K K Cs Cs K Au Au, ×1, 28.84, +2.3
Cs K K Au Cs K K Cs Au, ×1, 29.78, +22.0, left the framework
K K K Cs Cs Cs K Au Au, ×1, 28.88, +0.1

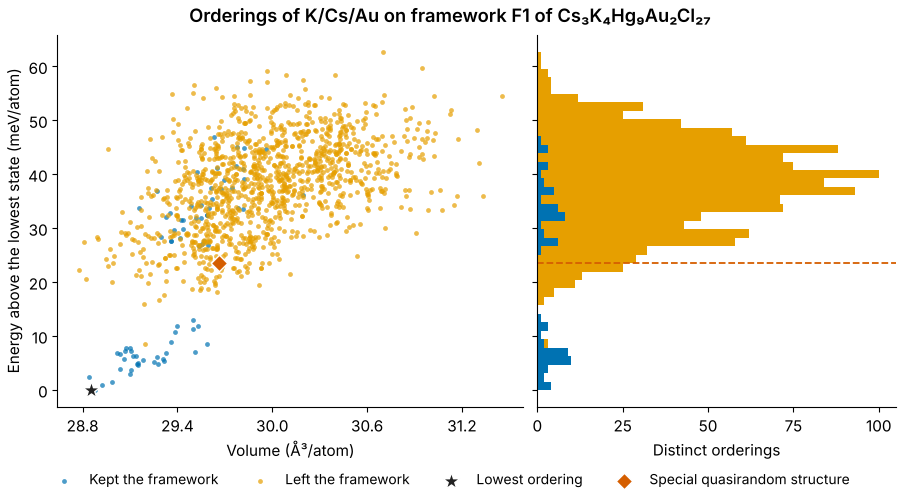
The 1,260 distinct orderings of K/Cs/Au in the 45-atom cell of framework F1 lie from 0.0 to +62.8 meV/atom once relaxed. The special quasirandom structure lies at +23.6. The mean over all arrangements is +37.2. In 1,185 the atoms left the framework.
